# Photoelasticity: Pd2SCl6, polymorph S2

The nominal charges in Pd2SCl6 are Pd +4, S -2 and Cl -1.

The modes are from r²SCAN+rVV10, and the response to a field from r²SCAN, in our DFT code.

A strain changes the refractive indices. The photoelastic tensor p is the slope of the inverse of ε∞ against the strain.

The relaxed cell was strained in each of the six ways, in both senses, with the atoms held at their fractional places. The stress in GPa, positive in tension, and the forces in eV/Å are from r²SCAN+rVV10 on a mesh of 5×5×5 k-points. ε∞ is from r²SCAN on a mesh of 4×4×4. That was only the starting mesh: at a gap of 1.34 eV our DFT code was left to choose the final one, which needn't settle ε∞ itself, and a finer start needn't end on a finer mesh. Shears are engineering strains, and tensors are listed as xx, yy, zz, yz, xz and xy. Our DFT code returned:

```
strain xx +1%
stress 1.3846 0.3708 0.2997 -0.0120 -0.0655 0.0253
ε∞ 5.159162 4.318037 4.355898 0.198228 -0.212243 -0.109481
S1 -0.20002 -0.01619 0.02397
S2 0.20002 0.01619 -0.02397
Cl1 -0.23605 0.04263 0.06476
Cl2 -0.19015 -0.04687 -0.02109
Cl3 -0.00786 0.00294 -0.03356
Cl4 0.00786 -0.00294 0.03356
Cl5 0.00913 -0.12954 0.07802
Cl6 -0.00913 0.12954 -0.07802
Cl7 0.19015 0.04687 0.02109
Cl8 0.23605 -0.04263 -0.06476
Cl9 0.00347 0.02245 -0.04104
Cl10 -0.16097 -0.02677 -0.00233
Cl11 -0.00347 -0.02245 0.04104
Cl12 0.16097 0.02677 0.00233
Pd1 -0.01941 -0.03160 -0.00109
Pd2 0.01941 0.03160 0.00109
Pd3 0.00000 0.00000 0.00000
Pd4 0.00000 0.00000 0.00000

strain xx -1%
stress -1.5136 -0.4034 -0.3216 0.0134 0.0671 -0.0348
ε∞ 5.106689 4.315786 4.372790 0.195413 -0.204361 -0.096839
S1 0.21979 0.01300 -0.03322
S2 -0.21979 -0.01300 0.03322
Cl1 0.25759 -0.04780 -0.07299
Cl2 0.20976 0.05295 0.02354
Cl3 0.00851 -0.00267 0.03318
Cl4 -0.00851 0.00267 -0.03318
Cl5 -0.01033 0.14246 -0.08420
Cl6 0.01033 -0.14246 0.08420
Cl7 -0.20976 -0.05295 -0.02354
Cl8 -0.25759 0.04780 0.07299
Cl9 -0.00291 -0.02431 0.04266
Cl10 0.17719 0.03165 0.00640
Cl11 0.00291 0.02431 -0.04266
Cl12 -0.17719 -0.03165 -0.00640
Pd1 0.02206 0.03190 0.00118
Pd2 -0.02206 -0.03190 -0.00118
Pd3 0.00000 0.00000 0.00000
Pd4 0.00000 0.00000 0.00000

strain yy +1%
stress 0.3743 0.9018 0.2321 0.0761 0.0261 -0.0769
ε∞ 5.102493 4.310587 4.355234 0.202762 -0.203433 -0.095280
S1 0.01888 -0.19976 -0.02876
S2 -0.01888 0.19976 0.02876
Cl1 -0.02493 0.02294 0.00881
Cl2 -0.05161 -0.03021 -0.00672
Cl3 -0.01358 0.01186 -0.03181
Cl4 0.01358 -0.01186 0.03181
Cl5 -0.00506 -0.06231 0.03330
Cl6 0.00506 0.06231 -0.03330
Cl7 0.05161 0.03021 0.00672
Cl8 0.02493 -0.02294 -0.00881
Cl9 -0.04002 0.14577 -0.00297
Cl10 -0.01725 0.02067 0.04713
Cl11 0.04002 -0.14577 0.00297
Cl12 0.01725 -0.02067 -0.04713
Pd1 -0.00845 -0.07440 0.01209
Pd2 0.00845 0.07440 -0.01209
Pd3 0.00000 0.00000 0.00000
Pd4 0.00000 0.00000 0.00000

strain yy -1%
stress -0.3994 -0.9968 -0.2488 -0.0837 -0.0268 0.0961
ε∞ 5.160384 4.323480 4.371576 0.190759 -0.212913 -0.111930
S1 -0.02631 0.22586 0.02889
S2 0.02631 -0.22586 -0.02889
Cl1 0.02460 -0.02495 -0.00980
Cl2 0.05337 0.03150 0.00677
Cl3 0.01458 -0.01208 0.03226
Cl4 -0.01458 0.01208 -0.03226
Cl5 0.00576 0.06302 -0.03315
Cl6 -0.00576 -0.06302 0.03315
Cl7 -0.05337 -0.03150 -0.00677
Cl8 -0.02460 0.02495 0.00980
Cl9 0.04659 -0.16395 0.00142
Cl10 0.01617 -0.02124 -0.04906
Cl11 -0.04659 0.16395 -0.00142
Cl12 -0.01617 0.02124 0.04906
Pd1 0.00910 0.08464 -0.01233
Pd2 -0.00910 -0.08464 0.01233
Pd3 0.00000 0.00000 0.00000
Pd4 0.00000 0.00000 0.00000

strain zz +1%
stress 0.3003 0.2328 1.0275 -0.0042 -0.1479 -0.0263
ε∞ 5.133472 4.296903 4.358669 0.191916 -0.213282 -0.099796
S1 -0.02703 0.02268 -0.19905
S2 0.02703 -0.02268 0.19905
Cl1 -0.05516 0.00904 0.03399
Cl2 -0.01684 -0.00469 -0.00392
Cl3 0.01000 0.03769 -0.22497
Cl4 -0.01000 -0.03769 0.22497
Cl5 -0.00409 -0.03327 0.06683
Cl6 0.00409 0.03327 -0.06683
Cl7 0.01684 0.00469 0.00392
Cl8 0.05516 -0.00904 -0.03399
Cl9 0.04717 0.02805 -0.14887
Cl10 -0.03463 0.06691 0.09922
Cl11 -0.04717 -0.02805 0.14887
Cl12 0.03463 -0.06691 -0.09922
Pd1 0.00750 0.00154 0.02519
Pd2 -0.00750 -0.00154 -0.02519
Pd3 0.00000 0.00000 0.00000
Pd4 0.00000 0.00000 0.00000

strain zz -1%
stress -0.3209 -0.2482 -1.1379 0.0074 0.1644 0.0270
ε∞ 5.130596 4.337128 4.369767 0.201459 -0.203440 -0.106929
S1 0.02646 -0.02841 0.22181
S2 -0.02646 0.02841 -0.22181
Cl1 0.05514 -0.00863 -0.03521
Cl2 0.01729 0.00537 0.00428
Cl3 -0.00983 -0.04347 0.24878
Cl4 0.00983 0.04347 -0.24878
Cl5 0.00426 0.03374 -0.06869
Cl6 -0.00426 -0.03374 0.06869
Cl7 -0.01729 -0.00537 -0.00428
Cl8 -0.05514 0.00863 0.03521
Cl9 -0.05469 -0.03122 0.16519
Cl10 0.03581 -0.07512 -0.10605
Cl11 0.05469 0.03122 -0.16519
Cl12 -0.03581 0.07512 0.10605
Pd1 -0.00599 -0.00394 -0.02455
Pd2 0.00599 0.00394 0.02455
Pd3 0.00000 0.00000 0.00000
Pd4 0.00000 0.00000 0.00000

strain yz +2%
stress -0.0311 0.1515 -0.0285 0.3840 -0.0430 0.0239
ε∞ 5.154104 4.328528 4.368874 0.226940 -0.204896 -0.111581
S1 -0.00821 -0.04621 0.06039
S2 0.00821 0.04621 -0.06039
Cl1 -0.01924 0.01743 0.00984
Cl2 -0.01617 -0.00903 -0.00642
Cl3 0.00936 -0.06494 0.09733
Cl4 -0.00936 0.06494 -0.09733
Cl5 0.00234 0.06642 -0.06810
Cl6 -0.00234 -0.06642 0.06810
Cl7 0.01617 0.00903 0.00642
Cl8 0.01924 -0.01743 -0.00984
Cl9 0.01265 0.00795 0.02547
Cl10 -0.01595 0.09686 0.13869
Cl11 -0.01265 -0.00795 -0.02547
Cl12 0.01595 -0.09686 -0.13869
Pd1 -0.00353 0.04784 -0.02443
Pd2 0.00353 -0.04784 0.02443
Pd3 0.00000 0.00000 0.00000
Pd4 0.00000 0.00000 0.00000

strain yz -2%
stress 0.0199 -0.1676 -0.0064 -0.3972 0.0403 -0.0248
ε∞ 5.111686 4.306670 4.363152 0.167219 -0.212140 -0.094620
S1 0.00671 0.04688 -0.05873
S2 -0.00671 -0.04688 0.05873
Cl1 0.01701 -0.01781 -0.00938
Cl2 0.01842 0.00975 0.00433
Cl3 -0.00853 0.06487 -0.09327
Cl4 0.00853 -0.06487 0.09327
Cl5 -0.00251 -0.06366 0.06634
Cl6 0.00251 0.06366 -0.06634
Cl7 -0.01842 -0.00975 -0.00433
Cl8 -0.01701 0.01781 0.00938
Cl9 -0.01242 -0.00709 -0.02475
Cl10 0.01565 -0.11068 -0.15821
Cl11 0.01242 0.00709 0.02475
Cl12 -0.01565 0.11068 0.15821
Pd1 0.00353 -0.04655 0.02571
Pd2 -0.00353 0.04655 -0.02571
Pd3 0.00000 0.00000 0.00000
Pd4 0.00000 0.00000 0.00000

strain xz +2%
stress -0.1501 0.0489 -0.3283 -0.0375 0.4970 0.0102
ε∞ 5.108617 4.317396 4.357894 0.194736 -0.176641 -0.105357
S1 0.06273 -0.01631 -0.07655
S2 -0.06273 0.01631 0.07655
Cl1 0.14612 -0.01716 -0.10487
Cl2 -0.04338 -0.02480 0.00950
Cl3 -0.06383 0.00765 0.01476
Cl4 0.06383 -0.00765 -0.01476
Cl5 0.14536 -0.00580 -0.00538
Cl6 -0.14536 0.00580 0.00538
Cl7 0.04338 0.02480 -0.00950
Cl8 -0.14612 0.01716 0.10487
Cl9 -0.08324 0.00876 0.11723
Cl10 -0.01915 -0.02354 -0.05106
Cl11 0.08324 -0.00876 -0.11723
Cl12 0.01915 0.02354 0.05106
Pd1 0.00302 -0.00847 0.00692
Pd2 -0.00302 0.00847 -0.00692
Pd3 0.00000 0.00000 0.00000
Pd4 0.00000 0.00000 0.00000

strain xz -2%
stress 0.1152 -0.0568 0.2955 0.0458 -0.4862 -0.0077
ε∞ 5.159787 4.317496 4.376701 0.198438 -0.240575 -0.101462
S1 -0.05634 0.01486 0.07269
S2 0.05634 -0.01486 -0.07269
Cl1 -0.13754 0.01639 0.10060
Cl2 0.04436 0.02422 -0.01108
Cl3 0.06058 -0.00752 -0.01391
Cl4 -0.06058 0.00752 0.01391
Cl5 -0.14396 0.01553 0.00036
Cl6 0.14396 -0.01553 -0.00036
Cl7 -0.04436 -0.02422 0.01108
Cl8 0.13754 -0.01639 -0.10060
Cl9 0.07870 -0.00996 -0.10540
Cl10 0.02062 0.02397 0.04894
Cl11 -0.07870 0.00996 0.10540
Cl12 -0.02062 -0.02397 -0.04894
Pd1 -0.00278 0.00664 -0.00659
Pd2 0.00278 -0.00664 0.00659
Pd3 0.00000 0.00000 0.00000
Pd4 0.00000 0.00000 0.00000

strain xy +2%
stress 0.0202 -0.1926 -0.0591 0.0266 0.0062 0.7060
ε∞ 5.114712 4.304366 4.345756 0.204525 -0.197612 -0.071182
S1 0.00301 0.02366 -0.00188
S2 -0.00301 -0.02366 0.00188
Cl1 0.11826 -0.06071 -0.02437
Cl2 -0.10621 -0.07766 -0.01916
Cl3 0.00395 -0.02561 0.00977
Cl4 -0.00395 0.02561 -0.00977
Cl5 -0.26114 -0.01849 -0.01087
Cl6 0.26114 0.01849 0.01087
Cl7 0.10621 0.07766 0.01916
Cl8 -0.11826 0.06071 0.02437
Cl9 0.04961 -0.10376 0.00327
Cl10 -0.05753 -0.04730 -0.02503
Cl11 -0.04961 0.10376 -0.00327
Cl12 0.05753 0.04730 0.02503
Pd1 -0.07572 -0.00497 -0.00151
Pd2 0.07572 0.00497 0.00151
Pd3 0.00000 0.00000 0.00000
Pd4 0.00000 0.00000 0.00000

strain xy -2%
stress -0.0997 0.1520 0.0475 -0.0222 -0.0116 -0.7149
ε∞ 5.160081 4.331695 4.384489 0.188759 -0.218645 -0.136324
S1 -0.00069 -0.01262 0.00077
S2 0.00069 0.01262 -0.00077
Cl1 -0.11651 0.06163 0.02309
Cl2 0.11758 0.08109 0.02046
Cl3 -0.00300 0.02677 -0.01074
Cl4 0.00300 -0.02677 0.01074
Cl5 0.26110 0.03368 0.00125
Cl6 -0.26110 -0.03368 -0.00125
Cl7 -0.11758 -0.08109 -0.02046
Cl8 0.11651 -0.06163 -0.02309
Cl9 -0.04804 0.09116 -0.00426
Cl10 0.06586 0.04877 0.02764
Cl11 0.04804 -0.09116 0.00426
Cl12 -0.06586 -0.04877 -0.02764
Pd1 0.07829 0.00320 0.00114
Pd2 -0.07829 -0.00320 -0.00114
Pd3 0.00000 0.00000 0.00000
Pd4 0.00000 0.00000 0.00000
```

For the strain xx, ε∞ xx has the slope (5.159162 − 5.106689)/0.02 = 2.6236. The slope of the inverse is −ε∞⁻¹ (slope) ε∞⁻¹. Here and for the indices, ε∞ is the unstrained one of the permittivity's run, from a mesh of 4×4×4, whose xx, yy, zz, yz, xz and xy are 5.1309, 4.3147, 4.3615, 0.1966, -0.2084, -0.1021. With the light's pairs xx, yy, zz, yz, xz and xy as rows and the strains as columns, and averaged over the symmetry, p with the atoms held is:

```
-0.098   0.107  -0.004  -0.041   0.043   0.039
-0.004   0.036   0.106  -0.022   0.000   0.036
 0.047   0.045   0.029  -0.002   0.018   0.051
-0.008  -0.038   0.019  -0.078   0.003  -0.029
 0.013  -0.013   0.024  -0.012  -0.069  -0.017
 0.025  -0.035  -0.014   0.015   0.009  -0.072
```

The strain's forces shift the atoms by the inverse of the force constants times those forces, and the Raman tensors turn the shifts into a further change of ε∞, 4π/V times their product. That adds:

```
 0.263   0.134   0.179   0.037  -0.037  -0.067
 0.271   0.316   0.192   0.020  -0.019  -0.039
 0.168   0.213   0.631  -0.082  -0.046  -0.018
 0.040   0.071  -0.147   0.098   0.009   0.043
-0.005   0.031  -0.094   0.009   0.056   0.014
-0.091  -0.019   0.029  -0.033   0.001   0.048
```

So the whole tensor is:

```
 0.165   0.241   0.175  -0.004   0.006  -0.028
 0.267   0.352   0.298  -0.001  -0.018  -0.003
 0.215   0.257   0.660  -0.084  -0.028   0.033
 0.033   0.033  -0.128   0.020   0.012   0.014
 0.009   0.018  -0.070  -0.004  -0.013  -0.002
-0.066  -0.054   0.015  -0.018   0.010  -0.024
```

The strain yy was repeated from a mesh of 5×5×5, which returned these values of ε∞ for its two senses:

```
5.103269 4.310502 4.355487 0.202904 -0.203377 -0.095423
5.160807 4.323401 4.371595 0.190980 -0.212831 -0.111871
```

Its largest entry is p₃₃ = 0.660. The tests of the frequencies move the ions' part by up to 0.0044, and the Raman tensors' error by up to 0.0140. That repeat moves its column by up to 0.0007. In quadrature, and rounded up, that is ±0.015. The cutoff and the size of the strains weren't tested.

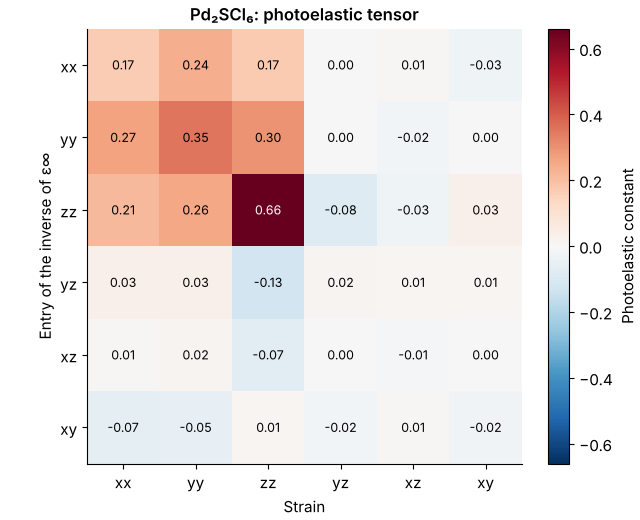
The photoelastic constants of polymorph S2 of Pd2SCl6, with the atoms free: the change of each entry of the inverse of ε∞ for each strain.

The same stresses and forces give the elastic constants in GPa, with the atoms free:

```
29.7   5.0   5.9  -1.1  -0.9  -2.7
 5.0  20.1   6.0  -0.1   0.0   0.2
 5.9   6.0  31.2  -2.6  -0.7   0.2
-1.1  -0.1  -2.6   2.3  -0.2   0.3
-0.9   0.0  -0.7  -0.2   4.5   1.1
-2.7   0.2   0.2   0.3   1.1   4.8
```

Their inverse gives the strains for a pressure of 1 GPa as -2.5287, -3.6483, -2.3650, -3.9514, -0.9601, -0.7471%. Through p, ε∞ then changes by 0.45077, 0.49583 and 0.51973 along x, y and z, and over 2n that is 0.09950, 0.11935 and 0.12443 in the index for each GPa.

Sound bends light in proportion to n⁶p²/ρv³. The density ρ is 3415 kg/m³, and the speed v of a compression along each axis, taken as √(C/ρ) with that axis's own constant, is 2948, 2424 and 3023 m/s. With the light's polarisation as rows and the sound's direction as columns, the figures in 10⁻¹⁵ s³/kg are:

```
 42.25  161.58   43.82
 65.28  204.69   75.52
 43.78  112.78  383.74
```

That leaves out the coupling to shear waves along an axis of low symmetry.

The error bars are numerical, and rounded up. They leave out the functional's own error, which is usually the larger, and all effects of temperature.

These are this log's own runs. The modes and the unstrained crystal's tensors are from those of the earlier logs, whose wall times name their builds.

```
Our DFT code, r²SCAN+rVV10, the stress and forces of a strained cell: 18 atoms (P-1 at rest), 5×5×5 k-points, 500 eV, 6 s (median of 12 runs) on one NVIDIA H100 GPU
Our DFT code, r²SCAN, ε∞ of a strained cell: 18 atoms (P-1 at rest), 4×4×4 k-points, 500 eV, 130 s (median of 12 runs) on one NVIDIA H100 GPU; the unmoved cell's ε∞ took 4 s, but in a newer build
Our DFT code, r²SCAN, ε∞ of a strained cell, from a finer mesh: 18 atoms (P-1 at rest), 5×5×5 k-points, 500 eV, 166 s (median of 2 runs) on one NVIDIA H100 GPU
```
